# Growing a film: the amorphous limit and substrates: ZrBClO3, polymorph S1

The nominal charges in ZrBClO3 are Zr +4, B +3, Cl -1 and O -2.

Five copies of S1, of 96 atoms each, were melted in the learned potential at 3200 K, which is superheated and no melting point, and held there for 8 ps. Each liquid was relaxed as it stood, and also cooled from 2400 to 640 K at 55 K/ps and then relaxed.

To melt it, the crystal was expanded and heated in steps. The slowest element's mean square displacement in each step, as the median of the five, and then in each held liquid over its second half:
```
1200 K  0.73 Å²
1600 K  0.85 Å²
2000 K  1.52 Å²
2500 K  3.34 Å²
3200 K  5.85 Å²
in the liquids: 10.7 10.4 14.2 9.5 10.3 Å²
```

Energies in meV/atom at 0 K. Strongest Bragg peak (S1 has 0.70; above 0.5 not counted as a glass). Share of the nominal anions bonded to another one.
```
melt  quench   E - E(S1)  V/V(S1)  Bragg peak  paired anions
   1  at once     +193.1     1.14        0.17           0.00
   2  at once     +241.4     1.19        0.22           0.00
   3  at once     +204.9     1.13        0.14           0.00
   4  at once     +154.1     1.13        0.17           0.00
   5  at once     +178.9     1.11        0.17           0.00
   1  cooled      +161.5     1.28        0.14           0.00
   2  cooled      +153.0     1.16        0.19           0.00
   3  cooled      +138.0     1.17        0.21           0.00
   4  cooled      +116.2     1.16        0.23           0.00
   5  cooled      +118.0     1.10        0.19           0.00
at once: 5 glasses, lowest +154.1, mean +194.5, standard deviation 32.3
cooled: 5 glasses, lowest +116.2, mean +137.3, standard deviation 20.3
```

The samples are small and were cooled in picoseconds, so a real amorphous film would lie lower, and the limit is an upper bound. The standard deviation is between melts, and leaves out the error of the potential. Only lattices were compared, with nothing calculated of the interface or of reactions at it. Matches in large cells often arise by chance.

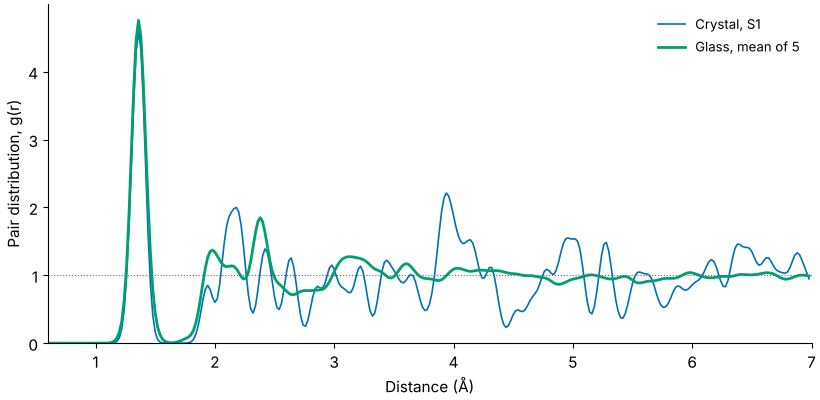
The pair distribution of all atoms in S1 and in the cooled glasses, broadened by 0.05 Å.

Each close polymorph's matches follow. Planes are indexed in the conventional cell on the first line, and a positive strain stretches the film.

```
S1: Pnma, a b c 7.282 6.381 7.693, angles 90.0 90.0 90.0, from DFT
substrate  face        film plane  cells, film:substrate  area (Å²)  film's strains (%)
InP        (1 1 0)     (0 1 1)                       1:3       73.5  +2.01 -0.99
AlN        (0 0 0 1)   (1 0 1)                       1:8       66.6  +1.43 -2.79
MgO        (1 1 0)     (0 1 1)                       1:6       74.4  +2.61 -0.42
Pt         (1 1 1)     (0 0 1)                      2:14       93.6  +0.93 -0.25
TiO2       (1 1 0)     (0 0 1)                       2:5       95.6  +1.57 +1.32
MgF2       (1 1 0)     (1 0 0)                       2:5       98.4  +1.84 -1.53
substrates that match: 9 of 29, the first 6 shown
```

Those substrates' conventional cells, in Å, as relaxed in r²SCAN+rVV10:
```
InP      F-43m     5.887 5.887 5.887
AlN      P6_3mc    3.101 3.101 4.969
MgO      Fm-3m     4.187 4.187 4.187
Pt       Fm-3m     3.929 3.929 3.929
TiO2     P4_2/mnm  4.583 4.583 2.951
MgF2     P4_2/mnm  4.595 4.595 3.030
```
